# The orderings of Ta5Sb4As5Se8N18 on framework F3

The nominal charges in Ta5Sb4As5Se8N18 are Ta +5, Sb +5, As +5, Se -2 and N -3. This lists ways in which its elements can be arranged on one framework, each relaxed, atoms and cell together. These energies come from a learned interatomic potential, not from DFT, and are for static structures at zero pressure.

Framework F3 was taken from state S5. In its cell of 40 atoms, As and Ta share sites, which gives 252 arrangements. With the shared sites taken as alike it has space group P1, and 1 symmetry operations map the cell on itself. Symmetry leaves 252 distinct ones, and all were relaxed. In 179 the atoms left the framework as they relaxed.

The mean cell, in Å and degrees: a 3.466, b 12.347, c 21.489, α 94.5, β 92.7, γ 97.9
Its other atoms, in fractional coordinates:
Sb 0.281 0.001 0.145
Sb 0.050 0.607 0.022
Sb 0.636 0.688 0.194
Sb 0.516 0.459 0.163
Se 0.295 0.399 0.648
Se 0.870 0.186 0.155
Se 0.472 0.490 0.946
Se 0.125 0.995 0.680
Se 0.117 0.800 0.924
Se 0.812 0.227 0.953
Se 0.604 0.822 0.769
Se 0.658 0.776 0.093
N 0.443 0.020 0.356
N 0.023 0.674 0.617
N 0.588 0.524 0.480
N 0.827 0.292 0.794
N 0.570 0.305 0.331
N 0.335 0.955 0.322
N 0.980 0.608 0.789
N 0.168 0.174 0.487
N 0.408 0.455 0.803
N 0.089 0.229 0.457
N 0.692 0.911 0.486
N 0.186 0.666 0.355
N 0.133 0.707 0.398
N 0.614 0.951 0.527
N 0.671 0.390 0.334
N 0.686 0.455 0.499
N 0.129 0.721 0.582
N 0.254 0.132 0.823
The shared sites:
1 0.242 0.193 0.655
2 0.180 0.960 0.802
3 0.700 0.931 0.010
4 0.293 0.100 0.039
5 0.502 0.625 0.829
6 0.896 0.449 0.751
7 0.356 0.307 0.844
8 0.966 0.413 0.071
9 0.751 0.146 0.747
10 0.736 0.031 0.908

Each line gives the elements on the shared sites in that order, the space group before relaxing if it isn't P1, the number of arrangements that symmetry makes the same as this one, the relaxed volume in Å³/atom, and the energy in meV per atom above the lowest state of Ta5Sb4As5Se8N18 that the search found. These are the 100 lowest of the 252, in no order.

As As Ta Ta Ta As Ta As Ta As, ×1, 25.60, +132.6, left the framework
Ta As As Ta Ta Ta Ta As As As, ×1, 22.92, +129.1, left the framework
Ta Ta As As As Ta Ta As As Ta, ×1, 22.23, +110.2
As Ta As As Ta As Ta As Ta Ta, ×1, 22.02, +128.5
Ta Ta As As Ta Ta As Ta As As, ×1, 22.99, +135.4, left the framework
As Ta As Ta As As Ta Ta Ta As, ×1, 21.51, +176.5, left the framework
As Ta As As Ta As Ta Ta As Ta, ×1, 22.35, +176.6, left the framework
Ta Ta As As Ta Ta As As Ta As, ×1, 21.94, +159.1
As As As As Ta As Ta Ta Ta Ta, ×1, 22.70, +172.7, left the framework
Ta As As As As Ta Ta Ta As Ta, ×1, 23.31, +154.9, left the framework
As As As As Ta Ta Ta As Ta Ta, ×1, 22.35, +64.4
As As Ta As Ta Ta As Ta Ta As, ×1, 23.39, +159.5, left the framework
As As Ta Ta Ta Ta Ta As As As, ×1, 23.12, +153.6, left the framework
As As As Ta Ta Ta As Ta As Ta, ×1, 22.05, +171.6
As As Ta As As Ta Ta As Ta Ta, ×1, 22.77, +131.4, left the framework
Ta As Ta As Ta As Ta As As Ta, ×1, 23.79, +148.0, left the framework
As Ta Ta As As Ta Ta As As Ta, ×1, 22.14, +114.0, left the framework
Ta Ta As Ta Ta As Ta As As As, ×1, 22.72, +162.9, left the framework
As Ta As Ta As Ta Ta As Ta As, ×1, 21.89, +87.4, left the framework
As Ta As As Ta Ta Ta As As Ta, ×1, 22.84, +51.3
As Ta As Ta Ta Ta As As As Ta, ×1, 21.97, +109.1
Ta Ta As Ta As As As As Ta Ta, ×1, 22.89, +174.2, left the framework
As Ta Ta As Ta Ta As As Ta As, ×1, 22.36, +120.1
As Ta As Ta As Ta Ta Ta As As, ×1, 22.11, +155.5, left the framework
As As As As Ta Ta Ta Ta As Ta, ×1, 22.62, +138.9, left the framework
As As As Ta As Ta Ta Ta Ta As, ×1, 22.14, +165.9, left the framework
As As As Ta Ta Ta As As Ta Ta, ×1, 21.95, +134.6
As As Ta As As Ta Ta Ta As Ta, ×1, 23.43, +152.7, left the framework
As Ta As As Ta Ta Ta As Ta As, ×1, 21.88, +6.9
As Ta As Ta As Ta Ta As As Ta, ×1, 22.46, +113.4
As Ta As As As Ta As Ta Ta Ta, ×1, 22.85, +173.0, left the framework
As Ta As Ta Ta Ta As Ta As As, ×1, 21.89, +157.2
As Ta Ta As As Ta Ta As Ta As, ×1, 22.07, +98.6
As As As Ta Ta Ta As Ta Ta As, ×1, 22.47, +140.6
As As Ta As Ta Ta As Ta As Ta, ×1, 22.21, +159.9, left the framework
Ta As As Ta Ta As Ta As As Ta, ×1, 23.17, +148.4, left the framework
As As As Ta As Ta Ta As Ta Ta, ×1, 22.70, +142.6, left the framework
As As Ta As As Ta Ta Ta Ta As, ×1, 22.49, +166.4
As As Ta As Ta Ta As As Ta Ta, ×1, 22.52, +161.2, left the framework
As As As Ta As Ta Ta Ta As Ta, ×1, 22.55, +173.8, left the framework
As As As As Ta Ta Ta Ta Ta As, ×1, 22.66, +111.6, left the framework
As Ta As As Ta Ta Ta Ta As As, ×1, 22.69, +118.2, left the framework
As Ta Ta Ta As Ta As As Ta As, ×1, 22.08, +167.6
As Ta Ta As Ta Ta As As As Ta, ×1, 22.31, +127.1
As Ta As Ta Ta Ta As As Ta As, ×1, 21.73, +84.7
As Ta Ta As As Ta Ta Ta As As, ×1, 22.39, +158.2
Ta Ta As As As Ta Ta As Ta As, ×1, 22.25, +164.0
As Ta As Ta As As Ta As Ta Ta, ×1, 23.19, +162.8, left the framework
Ta As Ta As Ta Ta Ta As As As, ×1, 24.07, +151.7, left the framework
Ta As As As Ta Ta As Ta As Ta, ×1, 23.10, +160.1, left the framework
Ta As Ta Ta Ta Ta As As As As, ×1, 23.36, +160.6, left the framework
Ta Ta As As Ta Ta As As As Ta, ×1, 22.37, +128.8
As Ta As As Ta As Ta Ta Ta As, ×1, 21.96, +136.3, left the framework
Ta As As As Ta As Ta Ta Ta As, ×1, 23.38, +150.8, left the framework
As As Ta Ta Ta Ta As As Ta As, ×1, 22.70, +158.4
As Ta As As As Ta Ta Ta Ta As, ×1, 22.92, +105.5, left the framework
Ta Ta As As Ta As Ta Ta As As, ×1, 22.43, +147.0, left the framework
As Ta As As Ta Ta As As Ta Ta, ×1, 22.43, +112.3
Ta Ta As As Ta As Ta As Ta As, ×1, 22.37, +154.2
As Ta As Ta As Ta As Ta Ta As, ×1, 21.85, +142.9, left the framework
As Ta Ta As Ta Ta Ta As As As, ×1, 22.16, +118.7
As Ta As As Ta Ta As Ta As Ta, ×1, 21.84, +169.8
As As Ta Ta As Ta Ta As As Ta, ×1, 23.95, +152.7, left the framework
As As As As Ta Ta As Ta Ta Ta, ×1, 22.39, +148.3, left the framework
As As Ta As Ta Ta Ta As Ta As, ×1, 21.66, +110.7
As As As Ta Ta Ta Ta As As Ta, ×1, 22.59, +125.1
Ta As As As Ta Ta Ta Ta As As, ×1, 23.49, +155.6, left the framework
Ta As Ta As Ta Ta As As As Ta, ×1, 24.41, +136.2, left the framework
Ta As As Ta Ta Ta As As Ta As, ×1, 21.62, +177.8
Ta Ta As Ta Ta Ta As As As As, ×1, 22.92, +120.8, left the framework
As Ta Ta As Ta As Ta As Ta As, ×1, 22.28, +124.0
Ta Ta Ta As As Ta Ta As As As, ×1, 24.80, +172.3, left the framework
As Ta As Ta Ta As Ta As As Ta, ×1, 22.29, +141.0, left the framework
Ta Ta As As Ta Ta Ta As As As, ×1, 23.32, +60.0, left the framework
Ta As As As Ta Ta Ta As Ta As, ×1, 21.66, +121.0
Ta As As Ta As Ta Ta As As Ta, ×1, 22.44, +165.6, left the framework
As As As Ta Ta As Ta As Ta Ta, ×1, 21.63, +176.8
Ta As As Ta Ta Ta As Ta As As, ×1, 23.18, +154.7, left the framework
Ta As As Ta Ta Ta As As As Ta, ×1, 23.09, +157.5, left the framework
Ta As Ta As Ta Ta As As Ta As, ×1, 22.96, +153.2, left the framework
As As Ta As Ta As Ta As Ta Ta, ×1, 22.84, +160.6, left the framework
Ta As Ta As As Ta Ta As As Ta, ×1, 23.63, +148.9, left the framework
Ta As As As Ta Ta Ta As As Ta, ×1, 23.12, +93.1
As Ta As Ta Ta As Ta As Ta As, ×1, 22.35, +134.7
As Ta Ta As Ta As Ta As As Ta, ×1, 23.00, +157.4, left the framework
As Ta As Ta As Ta As As Ta Ta, ×1, 22.75, +144.4, left the framework
Ta Ta As Ta Ta As As As As Ta, ×1, 21.86, +158.9
As Ta As As As Ta Ta Ta As Ta, ×1, 22.36, +123.2, left the framework
As As As Ta Ta Ta Ta Ta As As, ×1, 22.40, +140.9, left the framework
As As As As As Ta Ta Ta Ta Ta, ×1, 23.67, +143.5, left the framework
As As As Ta Ta Ta Ta As Ta As, ×1, 22.53, +53.6, left the framework
As As Ta As Ta Ta Ta As As Ta, ×1, 24.31, +86.0, left the framework
As As Ta Ta As Ta Ta As Ta As, ×1, 22.87, +141.6
As Ta As As Ta Ta As Ta Ta As, ×1, 22.07, +112.9, left the framework
As Ta As Ta As Ta As Ta As Ta, ×1, 22.30, +159.5
Ta Ta As As Ta As Ta As As Ta, ×1, 21.84, +105.0
As Ta As As As Ta Ta As Ta Ta, ×1, 22.59, +82.8
As Ta Ta As As Ta As Ta Ta As, ×1, 22.00, +170.9
Ta Ta As Ta As As Ta As Ta As, ×1, 22.96, +178.3, left the framework
As Ta As Ta Ta Ta Ta As As As, ×1, 22.46, +116.4

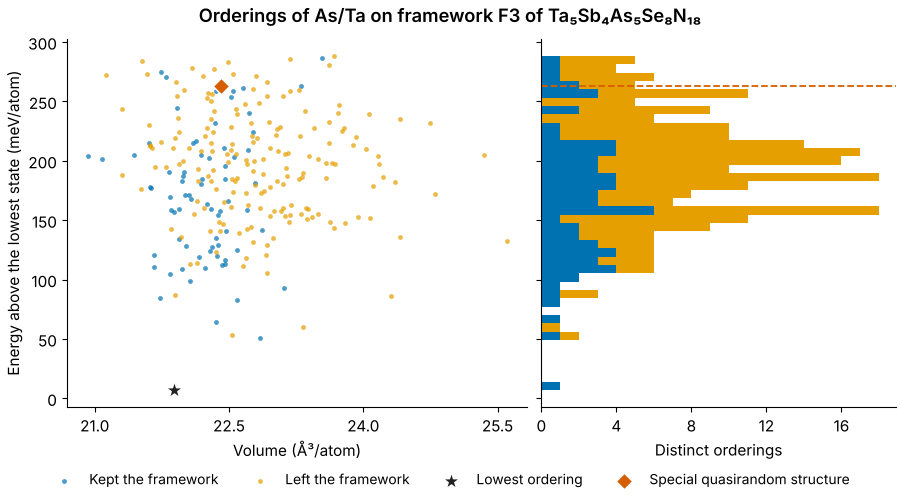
The 252 distinct orderings of As/Ta in the 40-atom cell of framework F3 lie from +6.9 to +288.3 meV/atom once relaxed. The special quasirandom structure lies at +263.2. The mean over all arrangements is +188.4. In 179 the atoms left the framework.
